# Phonon polaritons: K12Mg4Zn3Sn5F36, polymorph S57

The nominal charges in K12Mg4Zn3Sn5F36 are K +1, Mg +2, Zn +2, Sn +2 and F -1.

The modes are from r²SCAN+rVV10, and the response to a field from r²SCAN, in our DFT code.

Light and a polar vibration of the same frequency mix into a phonon polariton. Its wave vector is k = 2πν√ε(ν), where ε(ν) is ε∞ plus each mode's S/(ν₀² − ν²). The strengths S follow from the Born charges and the modes, and are printed in the log of the infrared spectrum.

With ε∞ of 2.421, 2.464 and 2.523 along x, y and z, and without damping, these give the following. A dash marks a negative permittivity, at which no wave travels. Only the diagonal is used, which is approximate in a crystal of this low symmetry.

| cm⁻¹ | ε xx | ε yy | ε zz | k/2π along x, y, z's fields (cm⁻¹) |
| --- | --- | --- | --- | --- |
| 10.4 | 8.75 | 8.98 | 10.95 | 31 31 34 |
| 20.4 | 8.89 | 9.11 | 11.12 | 61 62 68 |
| 30.4 | 9.24 | 9.37 | 11.45 | 92 93 103 |
| 40.4 | 6.76 | 9.76 | 12.01 | 105 126 140 |
| 50.4 | 9.28 | 10.52 | 11.84 | 154 163 173 |
| 60.4 | 11.60 | 9.36 | 13.18 | 206 185 219 |
| 70.4 | -5.59 | 2.23 | 3.89 | – 105 139 |
| 80.4 | 8.50 | 10.65 | 14.07 | 234 262 302 |
| 90.4 | 15.29 | 2.50 | 9.93 | 353 143 285 |
| 100.4 | 16.88 | 11.79 | 32.31 | 413 345 571 |
| 110.4 | 13.55 | 11.13 | 17.35 | 406 368 460 |
| 120.4 | 25.38 | 16.08 | 13.07 | 607 483 435 |
| 130.4 | 5.85 | 10.83 | 20.95 | 315 429 597 |
| 140.4 | -79.45 | -5.71 | -38.60 | – – – |
| 150.4 | -10.35 | -6.43 | 7.85 | – – 421 |
| 160.4 | 0.95 | 40.36 | 11.70 | 156 1019 549 |
| 170.4 | 74.18 | 24.94 | 14.30 | 1468 851 644 |
| 180.4 | 10.59 | 46.02 | 2.65 | 587 1224 293 |
| 190.4 | 6.75 | 3.34 | 7.58 | 495 348 524 |
| 200.4 | 61.10 | 23.42 | 3.61 | 1567 970 381 |
| 210.4 | -47.95 | -48.06 | -140.46 | – – – |
| 220.4 | 55.20 | 13.29 | 111.23 | 1637 804 2324 |
| 230.4 | -2.99 | -3.14 | -10.51 | – – – |
| 240.4 | -2.45 | -2.79 | -4.48 | – – – |
| 250.4 | 8.26 | 1.63 | -3.80 | 720 320 – |
| 260.4 | -20.92 | -45.77 | -57.97 | – – – |
| 270.4 | -27.81 | 1.84 | -20.02 | – 367 – |
| 280.4 | -1.02 | 9.60 | -6.49 | – 869 – |
| 290.4 | 2.20 | 3.92 | -2.30 | 431 575 – |
| 300.4 | 1.65 | 0.28 | -1.88 | 385 160 – |
| 310.4 | -0.73 | -3.48 | -12.75 | – – – |
| 320.4 | 239.13 | 117.31 | 32.15 | 4955 3470 1817 |
| 330.4 | -6.13 | -4.45 | 0.70 | – – 276 |
| 340.4 | -0.89 | 3.39 | 1.22 | – 627 377 |
| 350.4 | 11.35 | 18.77 | 0.50 | 1181 1518 249 |
| 360.4 | -0.29 | 3.09 | 1.71 | – 634 471 |
| 370.4 | 9.52 | -4.18 | 4.07 | 1143 – 748 |
| 380.4 | 2.19 | -9.52 | 4.34 | 563 – 793 |
| 390.4 | 5.19 | 1.77 | 0.38 | 890 519 240 |
| 400.4 | -3.67 | -2.50 | 4.24 | – – 825 |
| 410.4 | 0.90 | 0.99 | -3.72 | 390 409 – |
| 420.4 | -0.08 | 0.11 | 2.79 | – 141 702 |
| 430.4 | 42.53 | 19.95 | 9.78 | 2807 1922 1346 |
| 440.4 | -2.68 | -0.91 | -3.78 | – – – |
| 450.4 | 21.54 | 18.81 | 3.14 | 2090 1953 798 |
| 460.4 | -0.41 | 8.31 | -0.03 | – 1327 – |
| 470.4 | -1.61 | -2.61 | -14.60 | – – – |
| 480.4 | 0.29 | -1.46 | 0.60 | 257 – 372 |
| 490.4 | 0.44 | -0.50 | -0.25 | 327 – – |
| 500.4 | 1.14 | 0.70 | 0.55 | 535 419 370 |
| 510.4 | 6.95 | 7.09 | -0.04 | 1345 1359 – |
| 520.4 | -0.42 | -1.05 | 0.87 | – – 484 |
| 530.4 | 0.37 | -0.06 | 1.05 | 321 – 545 |
| 540.4 | 0.70 | 0.36 | 1.21 | 451 324 595 |
| 550.4 | 0.95 | 0.64 | 1.38 | 536 441 646 |
| 560.4 | 0.96 | 0.84 | 1.56 | 549 515 700 |
| 570.4 | 1.26 | 1.11 | 1.91 | 640 601 788 |
| 580.4 | 1.84 | 1.76 | 3.23 | 788 770 1043 |
| 590.4 | 0.38 | 0.14 | -0.80 | 362 222 – |
| 600.4 | 1.01 | 0.85 | 0.73 | 604 554 514 |
| 610.4 | 1.18 | 1.05 | 1.06 | 663 624 630 |
| 620.4 | 1.28 | 1.16 | 1.23 | 703 669 688 |
| 630.4 | 1.36 | 1.25 | 1.34 | 735 706 729 |
| 640.4 | 1.42 | 1.33 | 1.42 | 764 737 763 |
| 650.4 | 1.48 | 1.39 | 1.49 | 790 766 793 |
| 660.4 | 1.52 | 1.44 | 1.54 | 815 793 820 |
| 670.4 | 1.57 | 1.49 | 1.59 | 839 819 845 |
| 680.4 | 1.60 | 1.54 | 1.63 | 862 844 869 |
| 690.4 | 1.64 | 1.58 | 1.67 | 884 867 893 |
| 700.4 | 1.67 | 1.61 | 1.71 | 905 890 915 |
| 710.4 | 1.70 | 1.65 | 1.74 | 926 912 937 |
| 720.4 | 1.73 | 1.68 | 1.77 | 947 934 958 |
| 730.4 | 1.75 | 1.71 | 1.80 | 967 955 979 |
| 740.4 | 1.78 | 1.74 | 1.82 | 987 976 999 |

Where some of the whole tensor's principal values are negative and others positive the crystal is hyperbolic, and guides light on cones. These are the ranges over which the number of negative values stays the same, leaving out those narrower than 3 cm⁻¹:

| From (cm⁻¹) | To (cm⁻¹) | Signs |
| --- | --- | --- |
| 248 | 251 | two negative |
| 281 | 285 | two negative |
| 291 | 295 | two negative |
| 307 | 310 | one principal value negative |
| 314 | 318 | one principal value negative |
| 346 | 350 | one principal value negative |
| 372 | 377 | one principal value negative |
| 379 | 384 | one principal value negative |
| 397 | 401 | two negative |
| 408 | 413 | two negative |
| 419 | 422 | one principal value negative |
| 422 | 428 | two negative |
| 435 | 438 | two negative |
| 440 | 444 | two negative |
| 444 | 451 | one principal value negative |
| 451 | 457 | two negative |
| 460 | 464 | one principal value negative |
| 464 | 470 | two negative |
| 475 | 479 | two negative |
| 479 | 485 | one principal value negative |
| 494 | 498 | one principal value negative |
| 512 | 541 | one principal value negative |
| 586 | 599 | one principal value negative |

A flat face binds a surface polariton near where ε rises through −1, and a small sphere resonates where it rises through −2. Taking each axis as if it were isotropic, and leaving out crossings that lie within 1 cm⁻¹ of a mode with strength along that axis:

| Axis | ε = −1 (cm⁻¹) | ε = −2 (cm⁻¹) |
| --- | --- | --- |
| x | 71, 228, 231, 234, 242, 253, 258, 266, 273, 284, 321, 331, 340, 360, 375, 402, 409, 420, 424, 438, 442, 456, 460, 469, 518, 587 | 234, 241, 252, 255, 258, 265, 272, 283, 331, 359, 375, 401, 408, 420, 424, 437, 441, 455, 467, 516, 587 |
| y | 148, 172, 177, 199, 217, 224, 228, 231, 241, 246, 249, 265, 279, 284, 290, 294, 299, 331, 355, 358, 365, 383, 389, 402, 407, 419, 423, 435, 453, 482, 486, 489, 521, 588 | 148, 172, 199, 217, 241, 245, 265, 279, 284, 289, 293, 331, 355, 383, 389, 401, 406, 419, 434, 452, 479, 517, 587 |
| z | 98, 141, 148, 180, 199, 217, 229, 241, 259, 266, 272, 294, 302, 306, 315, 335, 349, 373, 390, 398, 426, 437, 444, 453, 489, 590 | 98, 141, 148, 166, 179, 185, 199, 217, 228, 241, 256, 259, 265, 272, 293, 300, 334, 348, 373, 390, 414, 425, 436, 442, 452, 589 |

With a break of under 0.5 cm⁻¹ taken as none, the widest band in which ε is under −1 is 430.7–438.2 cm⁻¹ along x, 473.0–482.0 cm⁻¹ along y and 403.3–416.2 cm⁻¹ along z. Such a band can end within 1 cm⁻¹ of a mode, and so at a crossing that the table leaves out.

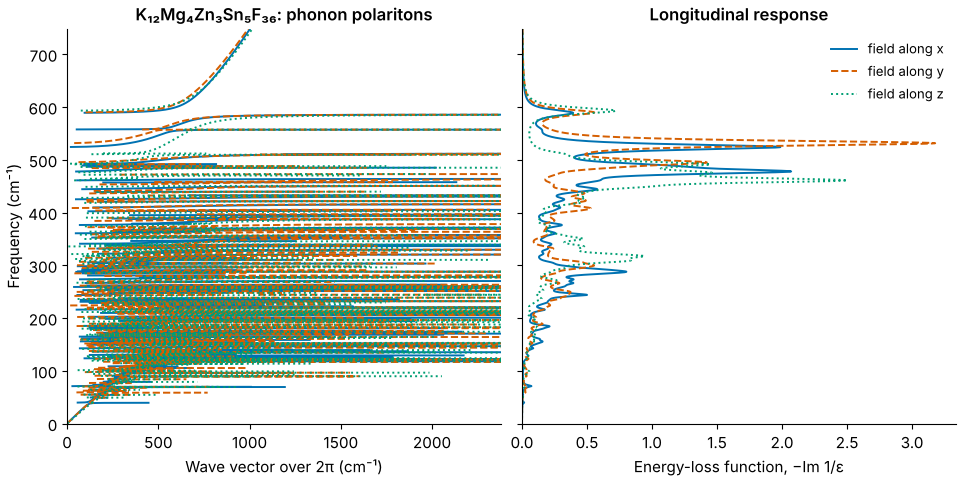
Left: the dispersion of light in polymorph S57 of K12Mg4Zn3Sn5F36, without damping, for a field along each Cartesian axis. No wave travels where a curve is missing. Right: the energy-loss function with the assumed widths, which peaks at the longitudinal frequencies.

The widest ranges over which it is hyperbolic without a break, on a grid with steps of 0.12 cm⁻¹, are 435–470, 512–541 and 408–433 cm⁻¹.
